# The orderings of Al5Bi2Cl21 on framework F1

The nominal charges in Al5Bi2Cl21 are Al +3, Bi +3 and Cl -1. This lists ways in which its elements can be arranged on one framework, each relaxed, atoms and cell together. These energies come from a learned interatomic potential, not from DFT, and are for static structures at zero pressure.

Framework F1 was taken from state S1. In its cell of 56 atoms, Al and Bi share sites, which gives 1001 arrangements. With the shared sites taken as alike it has space group C2/m, and 14 symmetry operations map the cell on itself. Symmetry leaves 82 distinct ones, and all were relaxed.

The mean cell, in Å and degrees: a 10.133, b 10.812, c 13.004, α 86.9, β 90.3, γ 76.0
Its other atoms, in fractional coordinates:
Cl 0.899 0.437 0.225
Cl 0.958 0.131 0.061
Cl 0.222 0.184 0.269
Cl 0.692 0.188 0.273
Cl 0.643 0.397 0.015
Cl 0.167 0.384 0.014
Cl 0.185 0.301 0.650
Cl 0.245 0.990 0.494
Cl 0.502 0.035 0.698
Cl 0.972 0.042 0.704
Cl 0.931 0.247 0.452
Cl 0.454 0.244 0.440
Cl 0.474 0.157 0.084
Cl 0.531 0.841 0.922
Cl 0.787 0.896 0.125
Cl 0.265 0.903 0.130
Cl 0.209 0.103 0.876
Cl 0.737 0.100 0.871
Cl 0.757 0.011 0.514
Cl 0.814 0.697 0.354
Cl 0.074 0.752 0.554
Cl 0.551 0.759 0.564
Cl 0.504 0.970 0.306
Cl 0.026 0.958 0.300
Cl 0.038 0.873 0.936
Cl 0.101 0.556 0.779
Cl 0.360 0.609 0.980
Cl 0.828 0.613 0.984
Cl 0.781 0.823 0.735
Cl 0.311 0.815 0.730
Cl 0.332 0.728 0.367
Cl 0.392 0.415 0.208
Cl 0.649 0.465 0.415
Cl 0.123 0.475 0.418
Cl 0.073 0.677 0.161
Cl 0.589 0.668 0.152
Cl 0.611 0.588 0.796
Cl 0.674 0.270 0.638
Cl 0.928 0.319 0.838
Cl 0.406 0.326 0.846
Cl 0.357 0.535 0.592
Cl 0.882 0.528 0.585
The shared sites:
1 0.267 0.955 0.310
2 0.165 0.331 0.834
3 0.548 0.811 0.741
4 0.456 0.194 0.263
5 0.735 0.047 0.694
6 0.121 0.525 0.596
7 0.694 0.236 0.455
8 0.592 0.620 0.975
9 0.974 0.095 0.881
10 0.885 0.473 0.407
11 0.833 0.665 0.167
12 0.025 0.906 0.119
13 0.407 0.381 0.025
14 0.310 0.764 0.550

Each line gives the elements on the shared sites in that order, the space group before relaxing if it isn't P1, the number of arrangements that symmetry makes the same as this one, the relaxed volume in Å³/atom, and the energy in meV per atom above the lowest state of Al5Bi2Cl21 that the search found. 

Al Al Bi Al Bi Al Bi Al Al Al Al Al Bi Al, ×14, 24.57, +3.2
Al Bi Al Bi Al Al Bi Al Al Al Al Al Al Bi, ×14, 24.82, +2.6
Bi Al Al Al Bi Al Bi Al Al Al Al Al Bi Al, ×14, 24.54, +5.1
Al Al Bi Bi Al Al Bi Al Al Bi Al Al Al Al, ×14, 24.61, +6.0
Al Al Bi Al Bi Bi Bi Al Al Al Al Al Al Al, ×14, 24.46, +2.9
Bi Al Al Bi Al Al Bi Al Al Bi Al Al Al Al, P-1, ×7, 24.41, +3.5
Al Bi Bi Al Al Al Bi Al Al Bi Al Al Al Al, ×14, 24.72, +3.8
Al Al Al Bi Al Al Bi Al Al Al Bi Bi Al Al, ×14, 24.39, +1.8
Al Bi Bi Bi Al Al Al Al Al Bi Al Al Al Al, ×14, 24.64, +2.7
Al Al Bi Al Bi Al Bi Al Al Al Al Bi Al Al, ×14, 24.63, +5.7
Bi Al Bi Al Al Al Bi Al Al Al Al Al Al Bi, ×14, 24.57, +8.7
Al Al Bi Bi Al Bi Bi Al Al Al Al Al Al Al, ×14, 24.46, +2.6
Bi Al Al Bi Al Bi Bi Al Al Al Al Al Al Al, ×14, 24.47, +2.6
Al Al Bi Al Bi Al Bi Al Al Bi Al Al Al Al, P-1, ×7, 24.48, +5.8
Al Al Bi Al Al Al Bi Al Bi Al Al Al Bi Al, ×14, 24.61, +2.3
Al Bi Bi Al Al Al Bi Al Al Al Al Bi Al Al, P-1, ×7, 24.74, +3.0
Bi Al Al Bi Al Al Bi Al Al Al Al Al Bi Al, ×14, 24.69, +8.9
Al Al Bi Bi Al Al Bi Al Al Al Al Al Bi Al, ×14, 24.80, +5.1
Al Bi Bi Bi Al Bi Al Al Al Al Al Al Al Al, ×14, 24.56, +2.7
Bi Al Al Bi Al Al Bi Al Al Al Al Bi Al Al, P-1, ×7, 24.34, +4.6
Al Al Bi Bi Al Al Bi Al Al Al Al Bi Al Al, ×14, 24.47, +2.2
Bi Bi Al Al Al Bi Bi Al Al Al Al Al Al Al, ×14, 24.64, +1.3
Al Bi Bi Bi Al Al Al Al Al Al Al Al Bi Al, ×14, 24.70, +3.6
Al Bi Bi Al Al Bi Bi Al Al Al Al Al Al Al, ×14, 24.56, +1.8
Al Al Al Bi Bi Al Bi Al Al Al Al Bi Al Al, ×14, 24.48, +2.3
Al Al Bi Bi Al Al Bi Al Al Al Al Al Al Bi, P-1, ×7, 24.63, +7.9
Bi Al Al Bi Al Al Bi Al Al Al Al Al Al Bi, ×14, 24.61, +9.0
Bi Al Al Al Al Al Bi Al Bi Al Al Al Al Bi, ×14, 24.58, +3.6
Bi Al Bi Al Al Al Bi Al Al Bi Al Al Al Al, ×14, 24.57, +4.3
Bi Al Bi Bi Al Al Al Al Al Bi Al Al Al Al, ×14, 24.67, +4.3
Al Al Al Bi Bi Al Bi Al Al Al Al Al Bi Al, P-1, ×7, 24.43, +5.1
Bi Bi Al Al Al Al Bi Al Al Al Al Al Al Bi, ×14, 24.71, +1.6
Al Bi Bi Al Al Al Bi Al Al Al Al Al Al Bi, P-1, ×7, 24.58, +1.8
Al Bi Al Bi Al Bi Bi Al Al Al Al Al Al Al, ×14, 24.57, +2.6
Bi Al Bi Al Al Al Bi Al Al Al Al Bi Al Al, ×14, 24.62, +4.4
Al Bi Al Bi Al Al Bi Al Al Al Al Al Bi Al, P-1, ×7, 24.67, +3.7
Bi Al Al Al Bi Al Bi Al Al Al Al Al Al Bi, P-1, ×7, 24.56, +6.8
Bi Al Bi Al Al Al Bi Al Al Al Al Al Bi Al, ×14, 24.68, +5.6
Bi Al Bi Bi Al Bi Al Al Al Al Al Al Al Al, ×14, 24.63, +5.8
Al Al Al Al Al Al Al Al Al Al Bi Bi Bi Bi, ×14, 24.46, 0.0
Bi Al Bi Bi Al Al Al Al Al Al Al Al Bi Al, ×14, 24.74, +4.2
Bi Al Bi Al Al Bi Bi Al Al Al Al Al Al Al, ×14, 24.45, +3.5
Bi Al Bi Al Bi Al Bi Al Al Al Al Al Al Al, ×14, 24.62, +9.0
Bi Bi Al Al Al Al Bi Bi Al Al Al Al Al Al, P-1, ×7, 24.60, +2.2
Bi Al Al Bi Al Al Bi Al Al Al Bi Al Al Al, ×14, 24.45, +2.2
Bi Al Bi Bi Bi Al Al Al Al Al Al Al Al Al, P-1, ×7, 24.75, +8.1
Al Al Bi Bi Al Al Bi Al Al Al Bi Al Al Al, ×14, 24.63, +2.8
Bi Al Al Bi Al Al Al Al Al Al Al Al Bi Bi, P-1, ×7, 24.79, +5.0
Al Bi Bi Al Al Al Bi Al Al Al Bi Al Al Al, ×14, 24.76, +3.4
Al Al Bi Bi Al Al Bi Bi Al Al Al Al Al Al, P-1, ×7, 24.85, +4.4
Bi Bi Al Al Al Al Bi Al Al Al Bi Al Al Al, ×14, 24.50, +1.5
Al Al Al Al Bi Al Bi Al Al Al Al Bi Bi Al, P-1, ×7, 24.65, +3.7
Bi Al Al Al Al Al Bi Al Al Al Al Al Bi Bi, ×14, 24.71, +4.0
Al Bi Bi Bi Al Al Al Al Al Al Bi Al Al Al, P-1, ×7, 24.69, +3.2
Al Bi Al Bi Bi Al Bi Al Al Al Al Al Al Al, ×14, 24.68, +3.6
Bi Al Bi Al Al Al Bi Al Bi Al Al Al Al Al, ×14, 24.49, +3.9
Bi Al Bi Bi Al Al Bi Al Al Al Al Al Al Al, ×14, 24.65, +9.6
Bi Al Bi Bi Al Al Al Al Bi Al Al Al Al Al, ×14, 24.57, +2.2
Bi Bi Bi Al Al Al Bi Al Al Al Al Al Al Al, ×14, 24.47, +1.1
Al Al Al Bi Al Al Bi Al Al Al Al Bi Bi Al, ×14, 24.59, +5.3
Bi Bi Bi Bi Al Al Al Al Al Al Al Al Al Al, P-1, ×7, 24.63, +1.9
Al Al Al Bi Al Bi Bi Al Al Al Al Bi Al Al, P-1, ×7, 24.43, +1.9
Al Bi Al Bi Al Al Bi Al Bi Al Al Al Al Al, P-1, ×7, 24.87, +4.3
Bi Al Al Al Al Al Bi Al Al Bi Al Al Al Bi, P-1, ×7, 24.45, +1.7
Bi Bi Al Al Bi Al Bi Al Al Al Al Al Al Al, P-1, ×7, 24.46, +0.5
Bi Al Bi Bi Al Al Al Bi Al Al Al Al Al Al, ×14, 24.64, +3.0
Al Bi Bi Al Bi Al Bi Al Al Al Al Al Al Al, ×14, 24.63, +2.9
Al Al Bi Al Al Al Bi Al Al Bi Al Bi Al Al, P-1, ×7, 24.29, +1.6
Al Bi Al Bi Al Al Bi Al Al Al Bi Al Al Al, ×14, 24.81, +5.3
Bi Al Bi Al Al Al Bi Bi Al Al Al Al Al Al, ×14, 24.68, +4.8
Bi Al Bi Al Al Al Bi Al Al Al Bi Al Al Al, ×14, 24.54, +2.6
Al Al Bi Al Al Al Bi Al Al Bi Al Al Bi Al, ×14, 24.54, +3.4
Al Al Al Bi Al Al Bi Al Al Al Al Bi Al Bi, ×14, 24.59, +5.3
Al Al Bi Bi Bi Al Bi Al Al Al Al Al Al Al, ×14, 24.70, +9.3
Al Al Bi Bi Al Al Al Al Al Bi Al Al Bi Al, ×14, 24.66, +4.3
Bi Al Bi Bi Al Al Al Al Al Al Bi Al Al Al, ×14, 24.50, +0.6
Bi Al Al Bi Bi Al Bi Al Al Al Al Al Al Al, ×14, 24.60, +9.1
Al Bi Bi Al Al Al Bi Al Bi Al Al Al Al Al, ×14, 24.67, +3.7
Al Bi Bi Bi Al Al Bi Al Al Al Al Al Al Al, ×14, 24.75, +2.4
Bi Bi Al Bi Al Al Bi Al Al Al Al Al Al Al, ×14, 24.74, +4.1
Bi Al Al Bi Al Al Bi Al Bi Al Al Al Al Al, ×14, 24.72, +4.9
Al Al Bi Bi Al Al Bi Al Bi Al Al Al Al Al, ×14, 24.77, +4.3

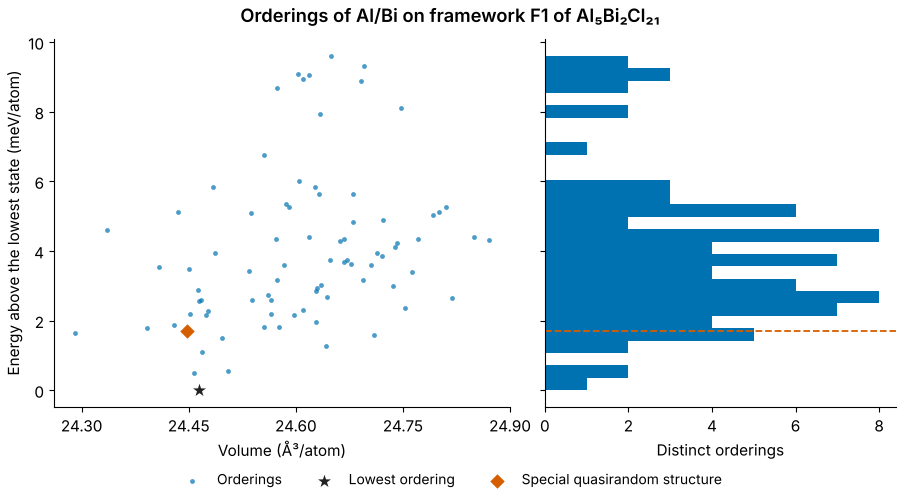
The 82 distinct orderings of Al/Bi in the 56-atom cell of framework F1 lie from 0.0 to +9.6 meV/atom once relaxed. The special quasirandom structure lies at +1.7. The mean over all arrangements is +4.0.
